# The melt: density, structure, diffusion and viscosity: Lu9Nb2Tl, polymorph F3

Lu9Nb2Tl is treated as an alloy, with no charges.

Classical molecular dynamics of the melt in a learned interatomic potential, with diffusion from mean squared displacements and viscosity from the Green–Kubo relation. A melt has no memory of a polymorph, so this holds for the composition. The box holds 432 atoms for 82 ps, so the melt cannot part into two liquids or lose a gas as a real one might, and diffusion in so small a box is somewhat too slow. The nuclei are classical, and the potential has no explicit electrons.

A box of 432 atoms was melted at 2467 K and drawn out into a cube. Copies were run at 1.05, 1.2 and 1.35 times 1640 K, from which a slab of polymorph F3 showed signs of melting beside its melt in the runs on the crystal. The melting point may lie well below that. Each settled for 12 ps and was measured for 20 ps at zero pressure, and then ran for 50 ps at its mean volume with a weak thermostat. The time step was 3 fs.

A run is left out if it swelled to over 2.5 times the volume of the crystal at rest, as when something boils off, or if its volume drifted steadily by over 6% from the first three tenths of the measured stretch to the last three. So is any run hotter than one that swelled.

| T (K) | Volume over the crystal's | Drift (%) | Kept |
| --- | --- | --- | --- |
| 1720 | 1.11 ± 0.01 | 0.1 | yes |
| 1970 | 1.12 ± 0.01 | 0.3 | yes |
| 2210 | 1.13 ± 0.01 | 0.3 | yes |

## Density and heat capacity

The enthalpy is measured from the crystal at rest, whose volume is 26.17 Å³ per atom. Errors are from five blocks, and are doubled, since a melt's blocks are correlated. The density is 1.66054 × 163.741/V, where 163.741 is the mean atomic mass.

| T set (K) | T found (K) | Enthalpy (meV/atom) | V (Å³/atom) | Density (g/cm³) |
| --- | --- | --- | --- | --- |
| 1720 | 1743 | 648.3 ± 5.8 | 28.92 ± 0.05 | 9.401 ± 0.017 |
| 1970 | 1989 | 727.9 ± 11.1 | 29.21 ± 0.11 | 9.309 ± 0.036 |
| 2210 | 2184 | 795.8 ± 8.6 | 29.52 ± 0.04 | 9.211 ± 0.013 |

A melt that is still settling, or boiling, shows a drift. These are successive tenths of each measured stretch, as the enthalpy and V.

| Tenth | 1720 K | 1970 K | 2210 K |
| --- | --- | --- | --- |
| 1 | 644.8, 28.87 | 720.2, 29.12 | 781.4, 29.50 |
| 2 | 638.6, 28.79 | 711.8, 29.28 | 788.8, 29.38 |
| 3 | 643.6, 28.84 | 722.3, 29.06 | 793.4, 29.53 |
| 4 | 640.0, 28.99 | 729.6, 29.14 | 795.1, 29.50 |
| 5 | 662.3, 28.97 | 749.9, 29.30 | 789.2, 29.47 |
| 6 | 650.4, 28.98 | 730.3, 29.34 | 804.6, 29.62 |
| 7 | 651.8, 29.19 | 723.8, 29.14 | 776.4, 29.50 |
| 8 | 653.2, 28.74 | 708.0, 28.99 | 807.2, 29.62 |
| 9 | 655.0, 28.87 | 737.3, 29.31 | 819.2, 29.64 |
| 10 | 643.1, 28.96 | 745.5, 29.39 | 802.9, 29.45 |

A straight line's slope is Σ (T − T̄) y / Σ (T − T̄)², with the temperatures found, and its error is from the points' errors or their scatter, whichever is larger. With y = ln V the expansion is 4.50/97674 = 46 ± 5 × 10⁻⁶/K, and with y the enthalpy the heat capacity is 32635/97674 = 0.3341 meV/K per atom, or 3.88 ± 0.27 k.

## Structure

g(r) is the density of one element's atoms at a distance r from another's, over their mean density. It was gathered in steps of 0.05 Å, and is printed in steps of 0.1 Å from the first that isn't empty.

At 1720 K:

| r (Å) | Nb–Nb | Nb–Lu | Nb–Tl | Lu–Lu | Lu–Tl | Tl–Tl |
| --- | --- | --- | --- | --- | --- | --- |
| 2.15 | 0.08 | 0 | 0 | 0 | 0 | 0 |
| 2.25 | 0.40 | 0 | 0 | 0 | 0 | 0 |
| 2.35 | 1.50 | 0.01 | 0 | 0 | 0 | 0 |
| 2.45 | 3.50 | 0.04 | 0.01 | 0 | 0 | 0 |
| 2.55 | 5.21 | 0.13 | 0.04 | 0.01 | 0.04 | 0 |
| 2.65 | 7.19 | 0.41 | 0.16 | 0.02 | 0.26 | 0.03 |
| 2.75 | 8.27 | 0.88 | 0.38 | 0.12 | 0.83 | 0.29 |
| 2.85 | 7.59 | 1.46 | 0.53 | 0.34 | 1.69 | 0.64 |
| 2.95 | 7.11 | 2.08 | 0.54 | 0.74 | 2.60 | 0.63 |
| 3.05 | 5.73 | 2.41 | 0.67 | 1.34 | 3.06 | 0.65 |
| 3.15 | 4.72 | 2.48 | 0.63 | 1.94 | 3.20 | 1.25 |
| 3.25 | 3.50 | 2.21 | 0.61 | 2.44 | 2.92 | 1.04 |
| 3.35 | 2.71 | 1.80 | 0.51 | 2.65 | 2.48 | 0.95 |
| 3.45 | 2.13 | 1.47 | 0.47 | 2.55 | 1.96 | 0.90 |
| 3.55 | 1.64 | 1.20 | 0.31 | 2.35 | 1.64 | 0.90 |
| 3.65 | 1.18 | 0.93 | 0.30 | 2.02 | 1.28 | 0.84 |
| 3.75 | 1.03 | 0.75 | 0.26 | 1.69 | 1.06 | 0.80 |
| 3.85 | 0.87 | 0.60 | 0.26 | 1.39 | 0.92 | 0.77 |
| 3.95 | 0.81 | 0.54 | 0.23 | 1.14 | 0.76 | 0.80 |
| 4.05 | 0.77 | 0.47 | 0.22 | 0.94 | 0.67 | 0.79 |
| 4.15 | 0.87 | 0.43 | 0.24 | 0.81 | 0.60 | 0.85 |
| 4.25 | 0.87 | 0.43 | 0.29 | 0.69 | 0.55 | 0.93 |
| 4.35 | 1.07 | 0.42 | 0.31 | 0.62 | 0.53 | 1.03 |
| 4.45 | 1.29 | 0.43 | 0.38 | 0.58 | 0.49 | 0.99 |
| 4.55 | 1.51 | 0.47 | 0.45 | 0.55 | 0.54 | 1.09 |
| 4.65 | 1.71 | 0.52 | 0.52 | 0.53 | 0.56 | 1.05 |
| 4.75 | 1.97 | 0.60 | 0.61 | 0.54 | 0.59 | 1.17 |
| 4.85 | 2.19 | 0.69 | 0.70 | 0.56 | 0.65 | 1.22 |
| 4.95 | 2.22 | 0.76 | 0.81 | 0.60 | 0.73 | 1.25 |
| 5.05 | 2.33 | 0.86 | 0.86 | 0.64 | 0.81 | 1.26 |
| 5.15 | 2.34 | 0.95 | 0.92 | 0.69 | 0.87 | 1.29 |
| 5.25 | 2.33 | 1.04 | 0.99 | 0.76 | 0.98 | 1.24 |
| 5.35 | 2.24 | 1.10 | 1.04 | 0.84 | 1.07 | 1.27 |
| 5.45 | 2.27 | 1.12 | 1.08 | 0.94 | 1.15 | 1.25 |
| 5.55 | 2.07 | 1.17 | 1.06 | 1.02 | 1.17 | 1.17 |
| 5.65 | 2.00 | 1.18 | 1.10 | 1.09 | 1.25 | 1.23 |
| 5.75 | 1.92 | 1.19 | 1.08 | 1.17 | 1.26 | 1.13 |
| 5.85 | 1.85 | 1.18 | 1.04 | 1.22 | 1.30 | 1.11 |
| 5.95 | 1.78 | 1.18 | 1.00 | 1.26 | 1.31 | 1.08 |

At 1970 K:

| r (Å) | Nb–Nb | Nb–Lu | Nb–Tl | Lu–Lu | Lu–Tl | Tl–Tl |
| --- | --- | --- | --- | --- | --- | --- |
| 2.05 | 0.02 | 0 | 0 | 0 | 0 | 0 |
| 2.15 | 0.13 | 0 | 0 | 0 | 0 | 0 |
| 2.25 | 0.61 | 0 | 0 | 0 | 0 | 0 |
| 2.35 | 1.60 | 0.02 | 0 | 0 | 0 | 0 |
| 2.45 | 3.17 | 0.07 | 0.01 | 0 | 0 | 0 |
| 2.55 | 5.05 | 0.23 | 0.08 | 0.01 | 0.06 | 0.06 |
| 2.65 | 5.79 | 0.58 | 0.32 | 0.04 | 0.29 | 0.12 |
| 2.75 | 5.85 | 1.05 | 0.64 | 0.16 | 0.92 | 0.50 |
| 2.85 | 5.55 | 1.78 | 0.99 | 0.38 | 1.77 | 0.59 |
| 2.95 | 4.52 | 2.36 | 1.06 | 0.80 | 2.60 | 0.69 |
| 3.05 | 3.66 | 2.55 | 1.13 | 1.38 | 2.89 | 0.80 |
| 3.15 | 2.78 | 2.52 | 1.03 | 1.89 | 2.87 | 1.14 |
| 3.25 | 2.26 | 2.34 | 0.91 | 2.32 | 2.64 | 0.97 |
| 3.35 | 1.56 | 1.94 | 0.66 | 2.49 | 2.37 | 1.01 |
| 3.45 | 1.38 | 1.59 | 0.58 | 2.43 | 1.85 | 0.89 |
| 3.55 | 1.09 | 1.26 | 0.48 | 2.24 | 1.53 | 0.85 |
| 3.65 | 0.83 | 1.03 | 0.33 | 1.93 | 1.31 | 0.97 |
| 3.75 | 0.75 | 0.86 | 0.41 | 1.64 | 1.08 | 0.83 |
| 3.85 | 0.75 | 0.69 | 0.36 | 1.39 | 0.93 | 0.83 |
| 3.95 | 0.70 | 0.62 | 0.33 | 1.13 | 0.82 | 0.89 |
| 4.05 | 0.61 | 0.55 | 0.33 | 0.98 | 0.68 | 0.92 |
| 4.15 | 0.66 | 0.53 | 0.38 | 0.83 | 0.60 | 1.20 |
| 4.25 | 0.67 | 0.49 | 0.44 | 0.74 | 0.57 | 0.96 |
| 4.35 | 0.80 | 0.50 | 0.45 | 0.65 | 0.56 | 0.99 |
| 4.45 | 0.87 | 0.51 | 0.54 | 0.61 | 0.52 | 1.08 |
| 4.55 | 1.04 | 0.53 | 0.58 | 0.58 | 0.56 | 1.14 |
| 4.65 | 1.12 | 0.58 | 0.64 | 0.55 | 0.58 | 1.18 |
| 4.75 | 1.23 | 0.63 | 0.82 | 0.56 | 0.59 | 1.13 |
| 4.85 | 1.25 | 0.71 | 0.92 | 0.59 | 0.64 | 1.42 |
| 4.95 | 1.44 | 0.79 | 0.98 | 0.62 | 0.71 | 1.41 |
| 5.05 | 1.49 | 0.88 | 1.06 | 0.65 | 0.76 | 1.28 |
| 5.15 | 1.47 | 0.94 | 1.15 | 0.71 | 0.86 | 1.31 |
| 5.25 | 1.55 | 1.04 | 1.20 | 0.79 | 0.93 | 1.10 |
| 5.35 | 1.57 | 1.10 | 1.24 | 0.86 | 1.01 | 1.32 |
| 5.45 | 1.45 | 1.18 | 1.22 | 0.94 | 1.07 | 1.19 |
| 5.55 | 1.46 | 1.20 | 1.17 | 1.00 | 1.15 | 1.32 |
| 5.65 | 1.42 | 1.24 | 1.23 | 1.08 | 1.17 | 1.38 |
| 5.75 | 1.36 | 1.24 | 1.22 | 1.13 | 1.23 | 1.24 |
| 5.85 | 1.28 | 1.23 | 1.18 | 1.20 | 1.27 | 1.16 |
| 5.95 | 1.30 | 1.24 | 1.19 | 1.23 | 1.23 | 1.19 |

At 2210 K:

| r (Å) | Nb–Nb | Nb–Lu | Nb–Tl | Lu–Lu | Lu–Tl | Tl–Tl |
| --- | --- | --- | --- | --- | --- | --- |
| 2.05 | 0.01 | 0 | 0 | 0 | 0 | 0 |
| 2.15 | 0.24 | 0 | 0 | 0 | 0 | 0 |
| 2.25 | 0.73 | 0 | 0 | 0 | 0 | 0 |
| 2.35 | 1.85 | 0.03 | 0 | 0 | 0 | 0 |
| 2.45 | 3.50 | 0.08 | 0.02 | 0 | 0.01 | 0.02 |
| 2.55 | 4.76 | 0.26 | 0.08 | 0.01 | 0.11 | 0.02 |
| 2.65 | 5.13 | 0.64 | 0.34 | 0.05 | 0.38 | 0.19 |
| 2.75 | 5.56 | 1.19 | 0.57 | 0.20 | 1.04 | 0.52 |
| 2.85 | 4.88 | 1.84 | 0.77 | 0.46 | 1.83 | 0.57 |
| 2.95 | 4.25 | 2.33 | 0.90 | 0.88 | 2.46 | 0.75 |
| 3.05 | 3.38 | 2.53 | 0.91 | 1.42 | 2.76 | 0.95 |
| 3.15 | 2.55 | 2.46 | 0.85 | 1.88 | 2.80 | 1.02 |
| 3.25 | 2.11 | 2.21 | 0.71 | 2.25 | 2.57 | 0.92 |
| 3.35 | 1.52 | 1.94 | 0.64 | 2.36 | 2.26 | 1.20 |
| 3.45 | 1.27 | 1.62 | 0.53 | 2.30 | 1.92 | 1.09 |
| 3.55 | 1.03 | 1.31 | 0.49 | 2.12 | 1.49 | 0.78 |
| 3.65 | 0.86 | 1.08 | 0.41 | 1.87 | 1.30 | 0.86 |
| 3.75 | 0.78 | 0.91 | 0.42 | 1.60 | 1.13 | 0.89 |
| 3.85 | 0.77 | 0.77 | 0.36 | 1.36 | 0.96 | 0.88 |
| 3.95 | 0.68 | 0.68 | 0.32 | 1.15 | 0.78 | 0.80 |
| 4.05 | 0.62 | 0.59 | 0.33 | 1.01 | 0.75 | 0.91 |
| 4.15 | 0.64 | 0.56 | 0.37 | 0.87 | 0.65 | 0.89 |
| 4.25 | 0.70 | 0.54 | 0.39 | 0.76 | 0.62 | 1.01 |
| 4.35 | 0.74 | 0.53 | 0.42 | 0.69 | 0.57 | 0.88 |
| 4.45 | 0.74 | 0.54 | 0.45 | 0.63 | 0.57 | 1.20 |
| 4.55 | 0.91 | 0.56 | 0.57 | 0.61 | 0.58 | 1.29 |
| 4.65 | 1.02 | 0.60 | 0.61 | 0.58 | 0.58 | 1.21 |
| 4.75 | 1.13 | 0.66 | 0.70 | 0.58 | 0.62 | 1.27 |
| 4.85 | 1.21 | 0.72 | 0.73 | 0.61 | 0.66 | 1.36 |
| 4.95 | 1.37 | 0.82 | 0.85 | 0.63 | 0.74 | 1.21 |
| 5.05 | 1.45 | 0.92 | 0.93 | 0.67 | 0.79 | 1.51 |
| 5.15 | 1.39 | 0.95 | 0.98 | 0.72 | 0.87 | 1.39 |
| 5.25 | 1.35 | 1.06 | 0.95 | 0.78 | 0.94 | 1.45 |
| 5.35 | 1.43 | 1.12 | 1.04 | 0.86 | 1.03 | 1.38 |
| 5.45 | 1.38 | 1.15 | 1.02 | 0.93 | 1.07 | 1.35 |
| 5.55 | 1.40 | 1.21 | 1.08 | 1.00 | 1.13 | 1.42 |
| 5.65 | 1.41 | 1.22 | 1.11 | 1.06 | 1.15 | 1.39 |
| 5.75 | 1.25 | 1.24 | 1.05 | 1.12 | 1.20 | 1.34 |
| 5.85 | 1.30 | 1.23 | 1.00 | 1.18 | 1.22 | 1.29 |
| 5.95 | 1.22 | 1.23 | 1.06 | 1.20 | 1.26 | 1.23 |

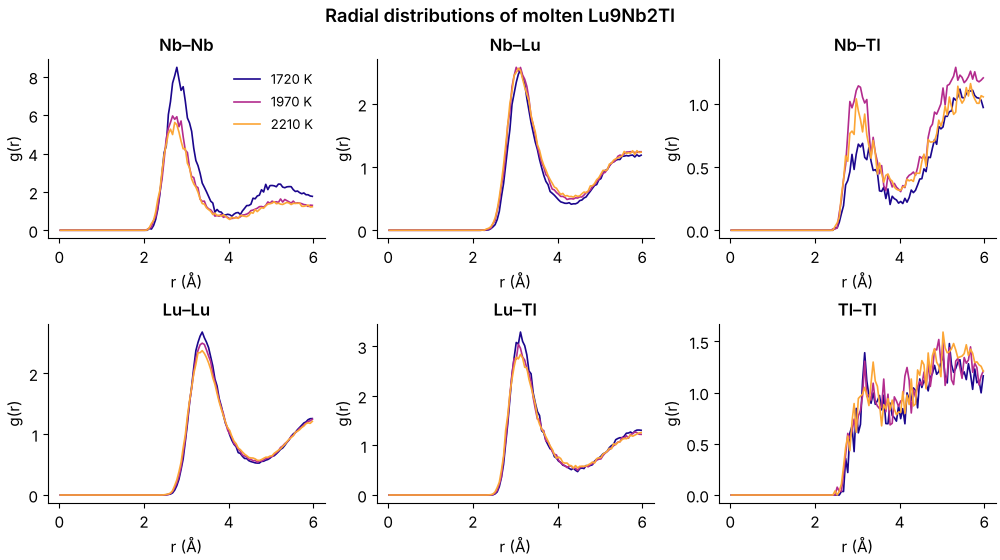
The radial distribution of each pair of elements in molten Lu9Nb2Tl, at 1720, 1970 and 2210 K.

The number of neighbours is the integral of 4πr²ρ g(r) out to the minimum after the first peak, on the finer steps. A peak under 0.8 doesn't count, and a pair is left out unless g(r), smoothed, then falls to under 1 and under 0.6 of the peak within the range gathered.

| T (K) | Pair | Peak (Å) | Height | Minimum (Å) | Of the second round the first | Of the first round the second |
| --- | --- | --- | --- | --- | --- | --- |
| 1720 | Nb–Nb | 2.78 | 8.5 | 4.05 | 4.19 | 4.19 |
| 1970 | Nb–Nb | 2.68 | 6.0 | 4.10 | 3.02 | 3.02 |
| 2210 | Nb–Nb | 2.73 | 5.6 | 4.05 | 2.80 | 2.80 |
| 1720 | Nb–Lu | 3.12 | 2.5 | 4.40 | 7.65 | 1.70 |
| 1970 | Nb–Lu | 3.03 | 2.6 | 4.30 | 8.13 | 1.81 |
| 2210 | Nb–Lu | 3.08 | 2.6 | 4.40 | 8.57 | 1.90 |
| 1970 | Nb–Tl | 3.03 | 1.1 | 4.05 | 0.35 | 0.71 |
| 2210 | Nb–Tl | 2.98 | 1.0 | 4.00 | 0.31 | 0.62 |
| 1720 | Lu–Lu | 3.38 | 2.7 | 4.70 | 10.90 | 10.90 |
| 1970 | Lu–Lu | 3.38 | 2.5 | 4.70 | 10.71 | 10.71 |
| 2210 | Lu–Lu | 3.38 | 2.4 | 4.75 | 10.78 | 10.78 |
| 1720 | Lu–Tl | 3.12 | 3.3 | 4.50 | 1.14 | 10.29 |
| 1970 | Lu–Tl | 3.08 | 3.0 | 4.50 | 1.11 | 9.99 |
| 2210 | Lu–Tl | 3.12 | 2.8 | 4.50 | 1.11 | 9.96 |

## Diffusion

The mean squared displacement of Nb, in Å²:

| Time (ps) | 1720 K | 1970 K | 2210 K |
| --- | --- | --- | --- |
| 0.1 | 0.30 | 0.34 | 0.38 |
| 0.2 | 0.51 | 0.61 | 0.72 |
| 0.3 | 0.65 | 0.81 | 0.97 |
| 0.4 | 0.78 | 1.01 | 1.22 |
| 0.7 | 1.13 | 1.53 | 1.93 |
| 1.2 | 1.67 | 2.37 | 3.05 |
| 1.9 | 2.37 | 3.52 | 4.58 |
| 3.1 | 3.54 | 5.47 | 7.17 |
| 5.0 | 5.45 | 8.36 | 11.29 |
| 7.5 | 8.03 | 12.11 | 16.97 |
| 10.0 | 10.35 | 15.73 | 22.45 |
| 12.5 | 12.91 | 18.99 | 27.16 |
| 15.0 | 15.50 | 22.37 | 32.08 |
| 17.5 | 17.88 | 25.57 | 37.15 |
| 20.0 | 19.89 | 28.78 | 41.56 |

The mean squared displacement of Lu, in Å²:

| Time (ps) | 1720 K | 1970 K | 2210 K |
| --- | --- | --- | --- |
| 0.1 | 0.20 | 0.23 | 0.25 |
| 0.2 | 0.51 | 0.58 | 0.66 |
| 0.3 | 0.69 | 0.81 | 0.93 |
| 0.4 | 0.83 | 0.99 | 1.17 |
| 0.7 | 1.22 | 1.50 | 1.84 |
| 1.2 | 1.79 | 2.29 | 2.94 |
| 1.9 | 2.56 | 3.33 | 4.46 |
| 3.1 | 3.85 | 5.14 | 7.11 |
| 5.0 | 5.87 | 8.01 | 11.39 |
| 7.5 | 8.58 | 12.00 | 16.99 |
| 10.0 | 11.10 | 15.82 | 22.18 |
| 12.5 | 13.71 | 19.61 | 27.21 |
| 15.0 | 16.32 | 23.69 | 32.34 |
| 17.5 | 19.09 | 27.38 | 37.21 |
| 20.0 | 21.83 | 31.36 | 42.31 |

The mean squared displacement of Tl, in Å²:

| Time (ps) | 1720 K | 1970 K | 2210 K |
| --- | --- | --- | --- |
| 0.1 | 0.17 | 0.20 | 0.22 |
| 0.2 | 0.48 | 0.56 | 0.62 |
| 0.3 | 0.73 | 0.87 | 0.98 |
| 0.4 | 0.93 | 1.14 | 1.30 |
| 0.7 | 1.42 | 1.79 | 2.12 |
| 1.2 | 2.16 | 2.79 | 3.35 |
| 1.9 | 3.10 | 4.13 | 5.02 |
| 3.1 | 4.70 | 6.38 | 7.86 |
| 5.0 | 7.14 | 9.87 | 12.30 |
| 7.5 | 10.69 | 14.72 | 17.92 |
| 10.0 | 14.12 | 19.44 | 24.00 |
| 12.5 | 17.75 | 23.70 | 29.74 |
| 15.0 | 21.55 | 28.57 | 36.91 |
| 17.5 | 25.57 | 32.83 | 43.44 |
| 20.0 | 29.38 | 37.10 | 50.29 |

D is a sixth of the slope between a tenth and four tenths of the run, with an error from resampling the atoms. The table has it in 10⁻⁵ cm²/s, which is a tenth of an Å²/ps.

| Element | 1720 K | 1970 K | 2210 K |
| --- | --- | --- | --- |
| Nb | 1.62 ± 0.16 | 2.25 ± 0.18 | 3.34 ± 0.26 |
| Lu | 1.76 ± 0.07 | 2.58 ± 0.09 | 3.40 ± 0.12 |
| Tl | 2.47 ± 0.25 | 3.02 ± 0.34 | 4.22 ± 0.42 |

## Viscosity

The viscosity is V/kT times the integral of a shear stress's correlation with itself. Five independent shear stresses were followed, each in two halves of the run, and the error is the standard error of those ten. The table has the integral in mPa s against its upper limit.

| Limit (ps) | 1720 K | 1970 K | 2210 K |
| --- | --- | --- | --- |
| 0.2 | 3.30 ± 0.25 | 2.76 ± 0.22 | 2.66 ± 0.14 |
| 0.4 | 4.72 ± 0.43 | 3.63 ± 0.35 | 3.36 ± 0.18 |
| 0.6 | 5.72 ± 0.57 | 4.13 ± 0.41 | 3.48 ± 0.24 |
| 0.8 | 6.48 ± 0.69 | 4.47 ± 0.47 | 3.68 ± 0.29 |
| 1.0 | 7.11 ± 0.80 | 4.66 ± 0.56 | 3.96 ± 0.38 |
| 1.2 | 7.74 ± 0.95 | 4.75 ± 0.68 | 4.16 ± 0.47 |
| 1.4 | 8.11 ± 1.12 | 4.84 ± 0.81 | 4.12 ± 0.52 |
| 1.6 | 8.21 ± 1.30 | 5.00 ± 0.90 | 4.06 ± 0.53 |
| 1.8 | 8.32 ± 1.47 | 5.15 ± 0.99 | 4.02 ± 0.52 |
| 2.0 | 8.62 ± 1.64 | 5.27 ± 1.07 | 4.01 ± 0.60 |
| 2.2 | 8.87 ± 1.83 | 5.33 ± 1.10 | 3.90 ± 0.67 |
| 2.4 | 9.09 ± 2.02 | 5.29 ± 1.15 | 3.68 ± 0.73 |
| 2.6 | 9.33 ± 2.13 | 5.37 ± 1.22 | 3.47 ± 0.82 |
| 2.8 | 9.47 ± 2.18 | 5.39 ± 1.33 | 3.29 ± 0.92 |
| 3.0 | 9.67 ± 2.25 | 5.15 ± 1.42 | 3.20 ± 0.95 |
| 3.2 | 9.87 ± 2.28 | 4.93 ± 1.47 | 3.23 ± 0.96 |
| 3.4 | 10.03 ± 2.35 | 4.70 ± 1.47 | 3.17 ± 1.00 |
| 3.6 | 10.42 ± 2.42 | 4.59 ± 1.50 | 3.12 ± 1.04 |
| 3.8 | 10.79 ± 2.53 | 4.43 ± 1.49 | 3.03 ± 1.09 |
| 4.0 | 11.02 ± 2.60 | 4.25 ± 1.55 | 3.00 ± 1.16 |

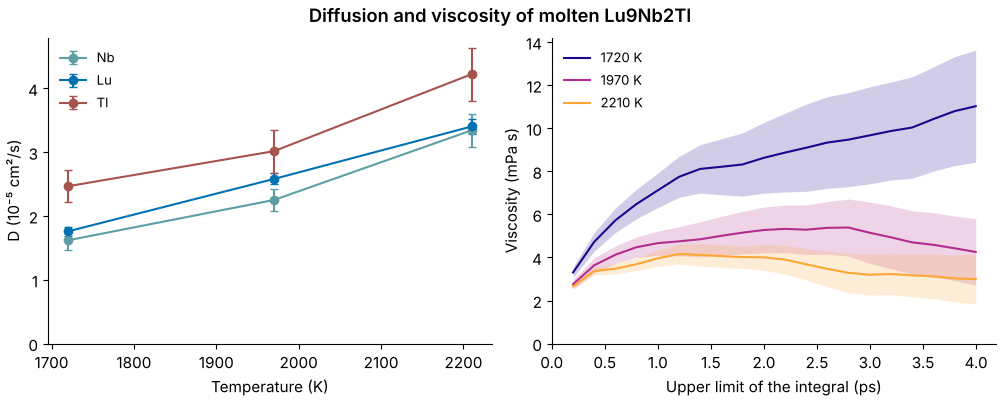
Each element's diffusion coefficient in molten Lu9Nb2Tl against temperature (left), and the Green–Kubo integral of its shear stress with its standard error (right). Its noise grows with the limit, so a viscosity is read from the first stretch that rises by under 15%, if there is one, and leaves out any later drift.

Noise grows with the limit, so the value taken is the mean over the first stretch, from 0.6, 1, 1.4 or 2 ps to twice that, in which the integral rises by under 15%. Half that stretch's change is added to its error in quadrature. Failing such a stretch the last is used, and gives only a lower limit if the rise is larger than the error. At 1720 K it is 9.75 ± 2.51 mPa s, from 2 to 4 ps. At 1970 K it is 4.95 ± 0.89 mPa s, from 1 to 2 ps. At 2210 K it is 4.05 ± 0.50 mPa s, from 1 to 2 ps.
